# The statistical mechanics of GeRh8Au3

GeRh8Au3 is treated as an alloy, with no charges. This works out the orderings within each of its polymorphs, which polymorph is lowest at each temperature, and whether it would split into other compounds. These energies come from a learned interatomic potential, not from DFT, and are for static structures at zero pressure. Heights are in meV per atom above the lowest state that the search found. A structure is given by its space group, its conventional cell in Å and degrees, and one atom of each site, with its Wyckoff position and fractional coordinates. Wave vectors and meshes refer to the primitive cell that was calculated, which isn't always the one printed. An atom's neighbours are those within 1.2 times the distance of its nearest, with each distance scaled by the two atoms' covalent radii, and any within the sum of those radii.

## Exchanges

The energy in eV to exchange two atoms and relax, from the cheapest to the dearest exchange tried:
In S2, in a cell of 48 atoms: Ge with Rh, 0.43 to 0.69; Ge with Au, 1.31 to 2.26; Rh with Au, 0.51 to 1.15.
In S449, in a cell of 48 atoms: Ge with Rh, -0.41 to 0.58; Ge with Au, 0.18 to 1.63; Rh with Au, 0.41 to 1.14.
In S1950, in a cell of 48 atoms: Ge with Rh, -0.10 to 2.30; Ge with Au, 0.70 to 3.43; Rh with Au, 0.19 to 1.03.

## Framework F1

Framework F1 was taken from state S2. In its cell of 36 atoms, Ge, Rh and Au share sites, which gives 275369094000 arrangements. With the shared sites taken as alike it has space group Fm-3m, and 144 symmetry operations map the cell on itself. 3581 distinct ones were relaxed. A lattice cluster expansion proposed most of them, by importance sampling, but every energy is the potential's own.

The lowest ordering of F1:
Cm; a 14.297, b 8.254, c 10.916, α 90.0, β 125.5, γ 90.0
Ge 4b 0.175 0.188 0.754
Ge 2a 0.989 0.000 0.755
Rh 4b 0.172 0.167 0.514
Rh 4b 0.334 0.333 0.753
Rh 2a 0.335 0.000 0.748
Rh 4b 0.996 0.665 0.990
Rh 2a 0.023 0.000 0.552
Rh 4b 0.331 0.334 0.994
Rh 2a 0.321 0.000 0.976
Rh 2a 0.172 0.500 0.511
Rh 4b 0.157 0.164 0.977
Rh 4b 0.005 0.667 0.512
Rh 2a 0.168 0.500 0.752
Rh 2a 0.996 0.000 0.993
Rh 4b 0.840 0.834 0.514
Rh 2a 0.837 0.500 0.508
Rh 4b 0.999 0.663 0.749
Rh 2a 0.163 0.500 0.991
Au 2a 0.003 0.000 0.259
Au 2a 0.668 0.000 0.251
Au 4b 0.000 0.666 0.250
Au 4b 0.836 0.834 0.255
Au 2a 0.830 0.500 0.243
Au 4b 0.667 0.667 0.249
Ge has 10 neighbours at 2.53–2.80 Å; Rh has 12 neighbours at 2.53–3.08 Å; Au has 12 neighbours at 2.73–3.08 Å.
Volume 14.56 Å³/atom. Energy +44.6 meV/atom.

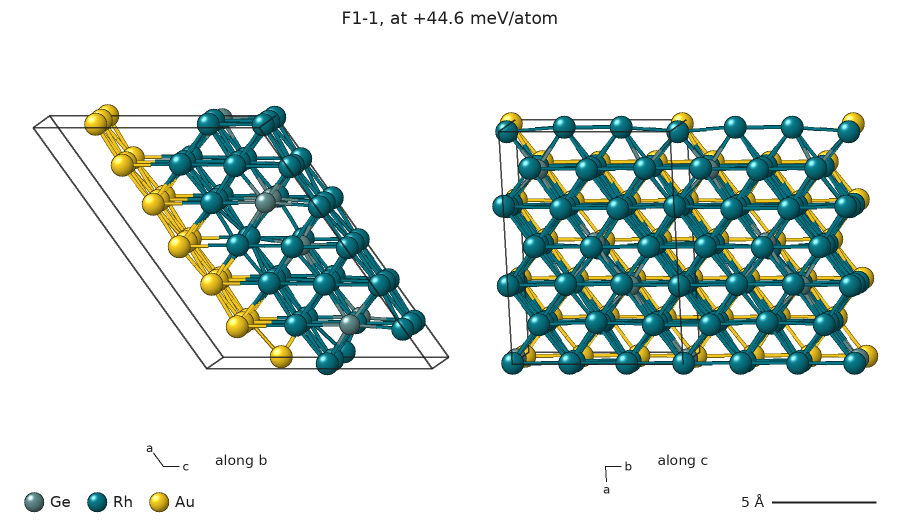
F1-1, at +44.6 meV/atom, seen along b (left) and along c (right), with its conventional cell outlined.

The special quasirandom structure of F1, relaxed:
P1; a 8.179, b 8.225, c 9.902, α 74.0, β 65.9, γ 60.3
Ge 0.664 0.084 0.273
Ge 0.696 0.236 0.735
Ge 0.326 0.326 0.998
Rh 0.981 0.773 0.256
Rh 0.659 0.839 0.508
Rh 0.336 0.920 0.749
Rh 0.667 0.912 0.751
Rh 0.336 0.003 0.996
Rh 0.005 0.920 0.745
Rh 0.350 0.091 0.249
Rh 0.998 0.503 0.509
Rh 0.666 0.587 0.752
Rh 0.338 0.673 0.992
Rh 0.001 0.580 0.753
Rh 0.670 0.650 0.995
Rh 0.331 0.841 0.509
Rh 0.003 0.256 0.747
Rh 0.644 0.336 0.984
Rh 0.000 0.333 0.999
Rh 0.675 0.393 0.242
Rh 0.333 0.495 0.512
Rh 0.338 0.582 0.752
Rh 0.333 0.168 0.508
Rh 0.006 0.089 0.249
Rh 0.666 0.168 0.504
Rh 0.346 0.252 0.755
Rh 0.011 0.165 0.500
Au 0.002 0.835 0.503
Au 0.670 0.990 0.998
Au 0.335 0.756 0.249
Au 0.008 0.662 0.998
Au 0.666 0.743 0.253
Au 0.325 0.431 0.253
Au 0.001 0.416 0.253
Au 0.665 0.499 0.504
Au 0.997 0.009 0.999
Ge has 10 or 11 neighbours at 2.51–2.89 Å (uncounted ones from 2.98, among them Ge); Rh has 11 or 12 neighbours at 2.51–2.96 Å (uncounted ones from 3.04); Au has 11 or 12 neighbours at 2.67–2.92 Å (uncounted ones from 3.01).
Volume 14.60 Å³/atom. Energy +104.9 meV/atom.

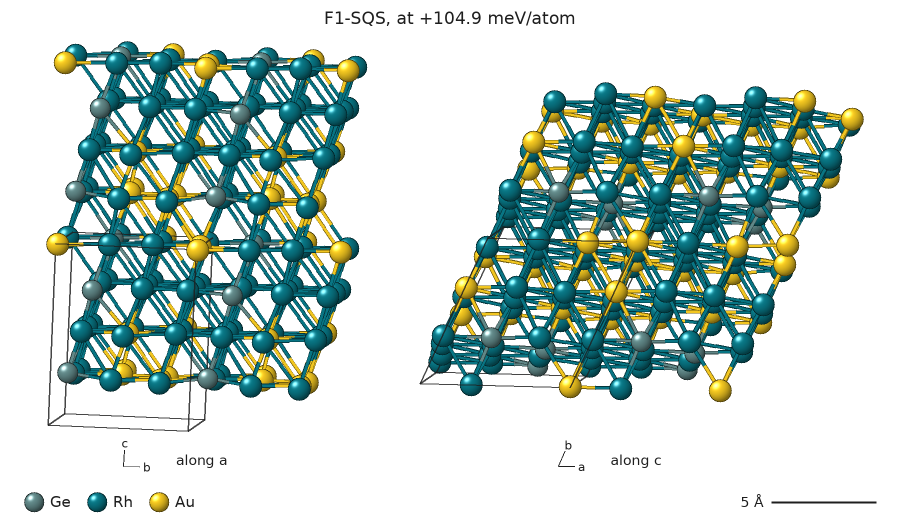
F1-SQS, at +104.9 meV/atom, seen along a (left) and along c (right), with its conventional cell outlined.

## Framework F2

Framework F2 was taken from state S1950. In its cell of 48 atoms, Ge, Rh and Au share sites, which gives 4103825022837540 arrangements. With the shared sites taken as alike it has space group Cm, and 2 symmetry operations map the cell on itself. 1691 distinct ones were relaxed. A lattice cluster expansion proposed most of them, by importance sampling, but every energy is the potential's own. In 416 the atoms left the framework as they relaxed.

The lowest ordering of F2:
Cm; a 94.260, b 3.849, c 3.849, α 90.0, β 92.3, γ 90.0
Ge 2a 0.926 0.000 0.097
Ge 2a 0.964 0.000 0.134
Ge 2a 0.543 0.000 0.711
Ge 2a 0.504 0.000 0.675
Rh 2a 0.984 0.500 0.154
Rh 2a 0.923 0.500 0.594
Rh 2a 0.762 0.500 0.930
Rh 2a 0.945 0.500 0.115
Rh 2a 0.503 0.500 0.174
Rh 2a 0.722 0.500 0.890
Rh 2a 0.663 0.000 0.829
Rh 2a 0.603 0.500 0.769
Rh 2a 0.702 0.000 0.869
Rh 2a 0.643 0.500 0.809
Rh 2a 0.583 0.000 0.750
Rh 2a 0.523 0.500 0.693
Rh 2a 0.682 0.500 0.849
Rh 2a 0.623 0.000 0.789
Rh 2a 0.563 0.500 0.730
Rh 2a 0.742 0.000 0.910
Rh 2a 0.984 0.000 0.654
Rh 2a 0.964 0.500 0.635
Rh 2a 0.762 0.000 0.430
Rh 2a 0.945 0.000 0.615
Rh 2a 0.722 0.000 0.390
Rh 2a 0.663 0.500 0.329
Rh 2a 0.603 0.000 0.269
Rh 2a 0.543 0.500 0.212
Rh 2a 0.702 0.500 0.369
Rh 2a 0.643 0.000 0.309
Rh 2a 0.583 0.500 0.250
Rh 2a 0.523 0.000 0.193
Rh 2a 0.682 0.000 0.349
Rh 2a 0.623 0.500 0.289
Rh 2a 0.563 0.000 0.230
Rh 2a 0.742 0.500 0.410
Au 2a 0.854 0.500 0.027
Au 2a 0.784 0.000 0.954
Au 2a 0.831 0.000 0.004
Au 2a 0.877 0.000 0.048
Au 2a 0.807 0.500 0.980
Au 2a 0.901 0.500 0.071
Au 2a 0.854 0.000 0.526
Au 2a 0.784 0.500 0.454
Au 2a 0.901 0.000 0.571
Au 2a 0.831 0.500 0.505
Au 2a 0.878 0.500 0.549
Au 2a 0.807 0.000 0.480
Ge has 8 or 12 neighbours at 2.57–2.74 Å; Rh has 12 neighbours at 2.57–2.84 Å; Au has 12 neighbours at 2.72–3.05 Å.
Volume 14.53 Å³/atom. Energy 0.0 meV/atom.

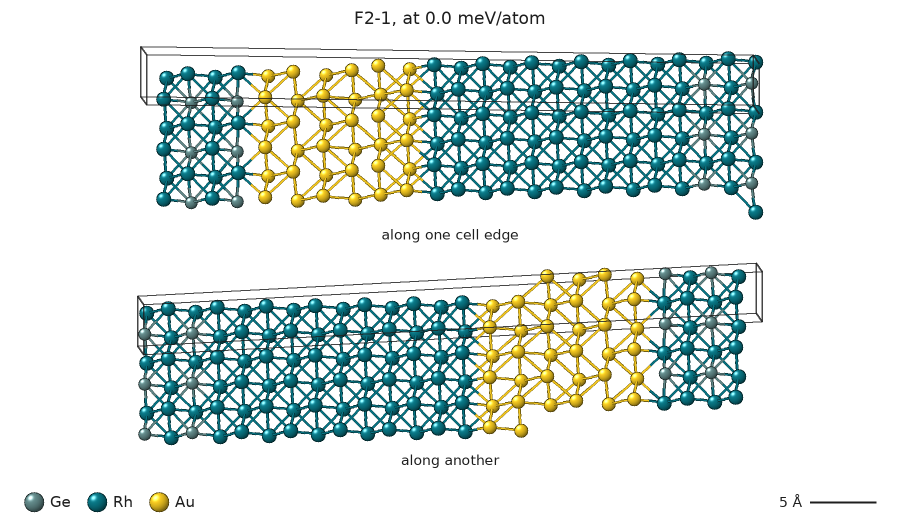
F2-1, at 0.0 meV/atom, seen along one cell edge (above) and along another (below), with its smallest cell outlined.

The special quasirandom structure of F2, relaxed:
Cm; a 96.406, b 3.863, c 3.857, α 90.0, β 90.8, γ 90.0
Ge 2a 0.059 0.500 0.360
Ge 2a 0.399 0.500 0.810
Ge 2a 0.213 0.500 0.292
Ge 2a 0.190 0.000 0.393
Rh 2a 0.019 0.500 0.350
Rh 2a 0.094 0.000 0.866
Rh 2a 0.151 0.500 0.884
Rh 2a 0.212 0.000 0.700
Rh 2a 0.038 0.000 0.357
Rh 2a 0.077 0.500 0.859
Rh 2a 0.131 0.000 0.878
Rh 2a 0.193 0.500 0.928
Rh 2a 0.277 0.500 0.770
Rh 2a 0.456 0.000 0.828
Rh 2a 0.296 0.000 0.777
Rh 2a 0.357 0.500 0.797
Rh 2a 0.417 0.000 0.816
Rh 2a 0.378 0.000 0.804
Rh 2a 0.437 0.500 0.822
Rh 2a 0.020 0.000 0.850
Rh 2a 0.095 0.500 0.366
Rh 2a 0.151 0.000 0.384
Rh 2a 0.039 0.500 0.857
Rh 2a 0.112 0.000 0.371
Rh 2a 0.171 0.500 0.396
Rh 2a 0.500 0.000 0.843
Rh 2a 0.277 0.000 0.271
Rh 2a 0.338 0.500 0.291
Rh 2a 0.398 0.000 0.310
Rh 2a 0.456 0.500 0.328
Rh 2a 0.296 0.500 0.277
Rh 2a 0.357 0.000 0.297
Rh 2a 0.417 0.500 0.316
Rh 2a 0.316 0.000 0.283
Rh 2a 0.437 0.000 0.322
Rh 2a 0.257 0.500 0.262
Au 2a 0.171 0.000 0.891
Au 2a 0.234 0.500 0.761
Au 2a 0.499 0.500 0.343
Au 2a 0.337 0.000 0.791
Au 2a 0.477 0.500 0.835
Au 2a 0.316 0.500 0.784
Au 2a 0.256 0.000 0.762
Au 2a 0.234 0.000 0.252
Au 2a 0.059 0.000 0.865
Au 2a 0.130 0.500 0.378
Au 2a 0.477 0.000 0.335
Au 2a 0.378 0.500 0.304
Ge has 4 to 12 neighbours at 2.38–2.84 Å (uncounted ones from 2.83); Rh has 8 to 12 neighbours at 2.38–3.02 Å (uncounted ones from 2.99); Au has 10 or 12 neighbours at 2.60–3.02 Å.
Volume 14.96 Å³/atom. Energy +164.5 meV/atom.

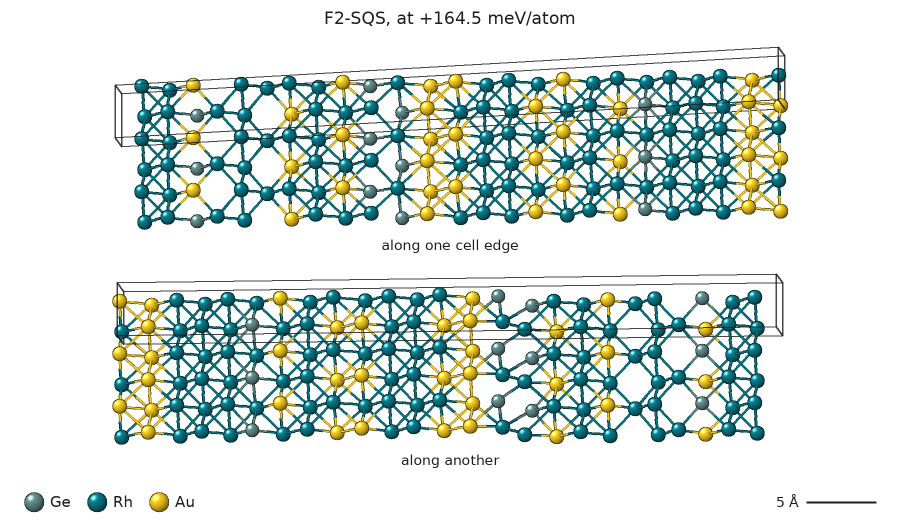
F2-SQS, at +164.5 meV/atom, seen along one cell edge (above) and along another (below), with its smallest cell outlined.

## Competing phases

27 phases of these elements were relaxed in the same potential. They are known or predicted structures, some with an element swapped. The lowest mixture of them with the composition GeRh8Au3, by shares of the atoms, with formation energies in eV per atom:
0.2500 of GeRh2 (Pnma), -0.5280
0.2500 of Au (Fm-3m), 0.0000
0.5000 of Rh (Fm-3m), 0.0000
The mixture's formation energy is -0.1320 and that of the lowest state of GeRh8Au3 is -0.0661 eV per atom, so the crystal lies 65.9 meV/atom above the mixture at 0 K, without zero-point energy. At 0 K in this potential, GeRh8Au3 is unstable against decomposition into GeRh2, Au and Rh. A competing phase that the list lacks would raise that height.

Other phases, with the space group that each started in, its formation energy in eV per atom and its height in meV per atom above that mixture's plane:
Au (P63/mmc) 0.008, +8
Au (Cmcm) 0.008, +8
Rh (P63/mmc) 0.016, +16
Rh (P63/mmc) 0.031, +31
GeRh7 (Fm-3m) -0.159, +39
GeRh3 (I4/mcm) -0.350, +46
Ge3Rh5 (Pbam) -0.535, +59
Ge2Rh3 (P-3m1) -0.527, +106
GeRh (Pnma) -0.612, +180
GeRh (P213) -0.572, +220
GeRh (P21/c) -0.566, +226
Ge4Rh3Au (Pm) -0.471, +322
Ge5Rh4 (P-4c2) -0.530, +350
Ge5Rh4 (P21/m) -0.522, +358
Ge22Rh17 (I-42d) -0.523, +370
Ge4Rh3 (Pnma) -0.496, +409
Ge3Rh2 (C2/m) -0.447, +503
Ge2Rh (C2/m) -0.372, +684
Ge7Rh3 (Im-3m) -0.351, +758
Ge4Rh (P3121) -0.195, +1072
Ge (Fd-3m) 0.000, +1584
Ge (P63/mmc) 0.008, +1592
Ge (P63/mmc) 0.017, +1601

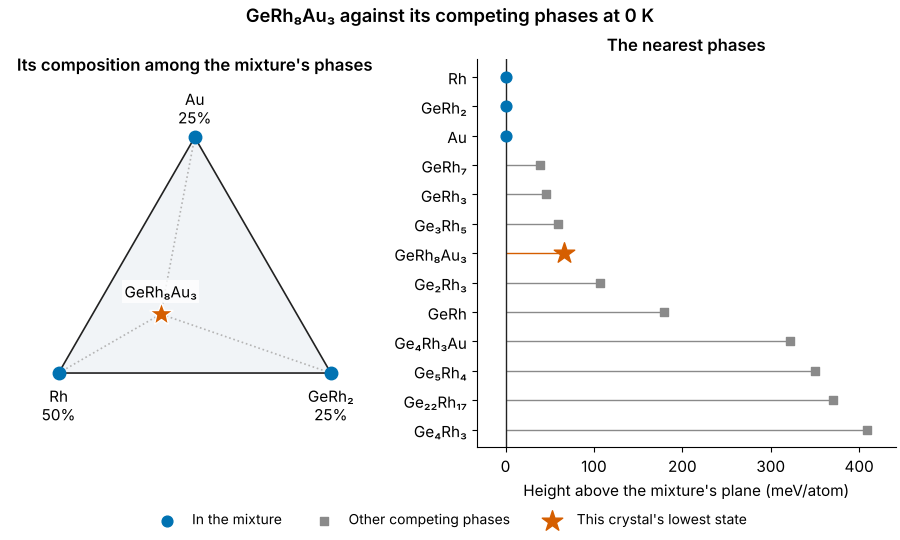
At 0 K the lowest state of GeRh8Au3 lies 65.9 meV/atom above the lowest mixture of the competing phases that were tried, which by shares of the atoms is 50% Rh, 25% GeRh2 and 25% Au. On the right, the lowest form of each nearby phase is set against a plane through the mixture's energies.

## The polymorphs against temperature

A polymorph is one ordered structure, or one framework with all its orderings, and states of nearly the same structure count as one. Its free energy is its static energy, with the free energy of its own orderings if it has any, plus harmonic vibrations, which for a framework are interpolated between those of up to three orderings. The symmetry copies of a framework's lowest ordering don't count as entropy in it. Polymorphs don't mix: at each temperature the crystal takes the one of lowest free energy. The harmonic estimate flatters floppy frameworks, above all when hot, and knows nothing of melting. Orderings are worked out for only a few frameworks at most, so any other polymorph has no entropy of mixing, and its free energy is an upper bound.

The polymorphs in order of free energy at 300 K, with the space group (at a tolerance of its own, so it can differ from the other tables') and the volume in Å³/atom of the lowest state, and the energy in meV per atom above the products: static, and then the free energy at 100, 300, 600 and 900 K:
F2-1, I4mm, 14.53: +65.9; +64.6, +63.0, +60.2, +57.5 (vibrations borrowed from the most alike state)
S1, I4mm, 14.53: +65.9; +64.6, +63.0, +60.2, +57.5 (orderings of one framework, which takes in F1)
F2-3, P1, 14.53: +66.5; +65.2, +63.5, +60.8, +58.0 (vibrations borrowed from the most alike state)
F2, Cm, 14.87: +85.9; +83.7, +80.3, +74.7, +67.4 (orderings of one framework)

Would GeRh8Au3 split into other compounds? At each temperature in K, its lowest polymorph, that polymorph's free energy in meV per atom above the products', so that it splits where this is positive, and the reaction:
0 (static): S1, +65.9; GeRh8Au3 → GeRh2 + 3 Au + 6 Rh
100: F2-1, +64.6; GeRh8Au3 → GeRh2 + 3 Au + 6 Rh
200: F2-1, +63.8; GeRh8Au3 → GeRh2 + 3 Au + 6 Rh
300: F2-1, +63.0; GeRh8Au3 → GeRh2 + 3 Au + 6 Rh
450: F2-1, +61.6; GeRh8Au3 → GeRh2 + 3 Au + 6 Rh
600: F2-1, +60.2; GeRh8Au3 → GeRh2 + 3 Au + 6 Rh
750: F2-1, +58.9; GeRh8Au3 → GeRh2 + 3 Au + 6 Rh
900: F2-1, +57.5; GeRh8Au3 → GeRh2 + 3 Au + 6 Rh

In this potential, at 100, 200, 300, 450, 600, 750 and 900 K GeRh8Au3 is unstable, and would split into Au, GeRh2 and Rh. The products are the lowest mixture of the competing phases at each temperature, as ordered harmonic solids or ideal gases at 1 bar. There are no liquids, so a temperature at which a gas appears is rough. They form no solid solutions, which flatters a hot crystal. Nothing here says how fast it would split.

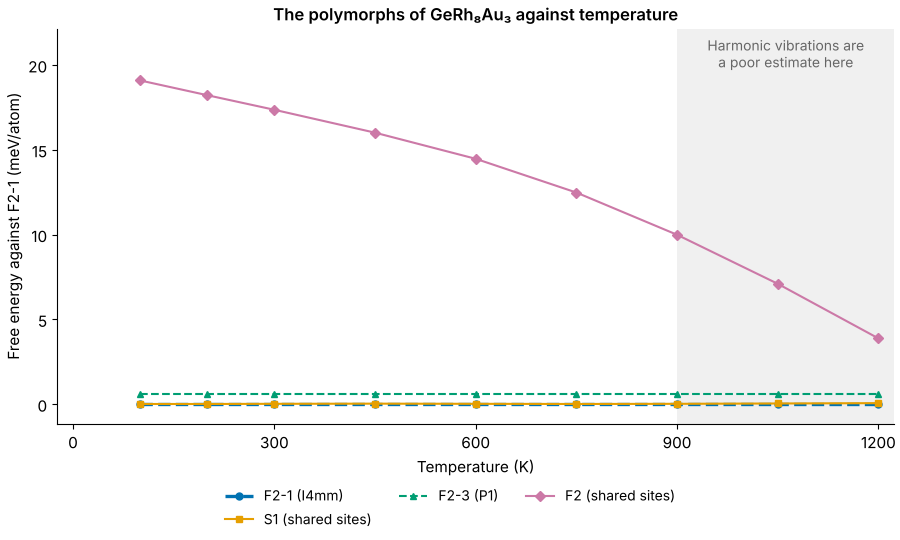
The free energies of the 4 polymorphs that come nearest to the lowest at some temperature up to 900 K, each with harmonic vibrations and any orderings of its own. The lowest is F2-1 from 100 to 900 K. The next is S1 at 300 K, 0.0 meV/atom higher, and S1 at 900 K, 0.0 meV/atom higher. Dashed lines are rough: F2-1 and F2-3 have a like state's vibrations.

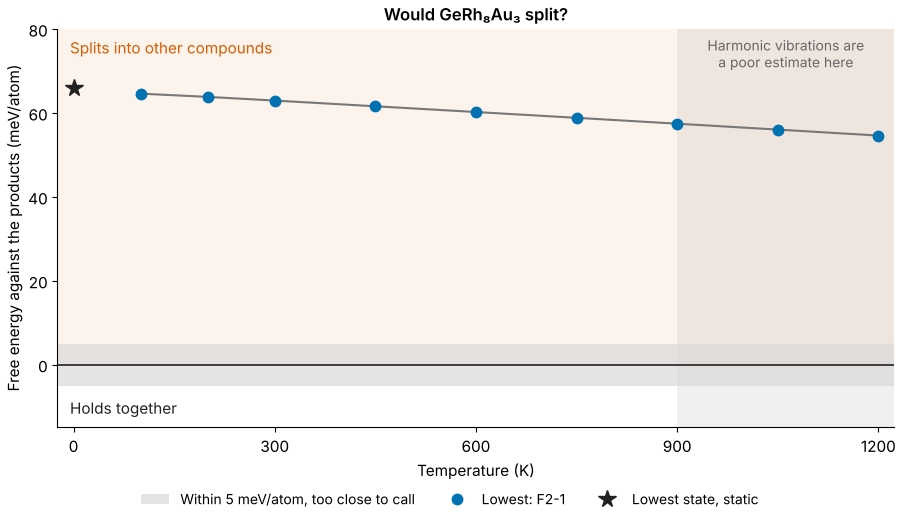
The free energy of the lowest polymorph against the lowest products at each temperature, in the learned potential with harmonic vibrations on both sides. It lies at +63.0 meV/atom at 300 K and +57.5 at 900 K. The products are Au, GeRh2 and Rh at 300 K, and the same at 900 K. They form no solid solutions, and nothing is allowed to melt.
